# Raman spectrum: Ca2Mn2Al6Fe5HgO20, polymorph F1

The nominal charges in Ca2Mn2Al6Fe5HgO20 are Ca +2, Mn +3, Al +3, Fe +2, Hg +2 and O -2.

Polymorph F1 of Ca2Mn2Al6Fe5HgO20 has several orderings, and each that is calculated stands for those nearest to it. At 300 K, ordering F1-2 (P1) stands for 95% of the polymorph. Orderings that stand for the other 5% weren't taken further.

## The Raman tensors

A vibration scatters light if it changes the polarisability. The modes are from r²SCAN+rVV10 with a Hubbard U of 4.05 eV on Fe and 3.64 eV on Mn. Each allowed mode was frozen in, by 0.03 Å for the atom that moves most and in both senses, and ε∞ was calculated for both in HSE06, in our DFT code, on a mesh of 3×3×1 k-points. The slope of the polarisability is V/4π times that of ε∞, and was averaged over the symmetry. This took the place of third-order perturbation theory, which was used only without spin.

The log of the vibrations tells of the spins and the U.

Our DFT code returned these values of ε∞, as xx, yy, zz, yz, xz and xy, with the normal coordinate Q in Å √amu:

| cm⁻¹ | Symmetry | Q | At +Q | At −Q |
| --- | --- | --- | --- | --- |
| 46.9 | A | 0.4964 | 4.019329 4.057961 3.982252 -0.019882 0.008644 -0.002445 | 4.019552 4.058790 3.981370 -0.015945 0.007781 -0.002316 |
| 51.7 | A | 0.5169 | 4.020012 4.060456 3.982677 -0.016747 0.008360 -0.002517 | 4.018962 4.056387 3.980885 -0.019070 0.007998 -0.002272 |
| 66.6 | A | 0.6805 | 4.018944 4.060585 3.981562 -0.018140 0.007110 -0.004555 | 4.020418 4.056398 3.981894 -0.017770 0.009327 -0.000244 |
| 67.8 | A | 0.6231 | 4.016497 4.062595 3.981096 -0.020945 0.008660 -0.002879 | 4.022531 4.054417 3.982438 -0.015177 0.007749 -0.001979 |
| 73.9 | A | 0.6687 | 4.020293 4.056813 3.979215 -0.016591 0.008174 -0.001834 | 4.018838 4.060224 3.984292 -0.019194 0.008154 -0.002890 |
| 91.0 | A | 0.3719 | 4.019415 4.057878 3.979632 -0.017035 0.007858 -0.002099 | 4.019605 4.058922 3.983898 -0.018768 0.008593 -0.002702 |
| 97.9 | A | 0.3783 | 4.020258 4.059331 3.986129 -0.020056 0.008799 -0.002296 | 4.018752 4.057510 3.977623 -0.015837 0.007557 -0.002483 |
| 106.6 | A | 0.2069 | 4.020226 4.057893 3.982696 -0.018361 0.007184 -0.001746 | 4.018705 4.058894 3.980854 -0.017480 0.009203 -0.003046 |
| 108.4 | A | 0.2440 | 4.018569 4.056754 3.979595 -0.017466 0.009054 -0.003795 | 4.020254 4.059966 3.983891 -0.018400 0.007321 -0.000979 |
| 126.1 | A | 0.2204 | 4.018448 4.058461 3.981320 -0.016865 0.007503 -0.001141 | 4.020414 4.058159 3.982153 -0.019002 0.008923 -0.003645 |
| 133.4 | A | 0.3986 | 4.019374 4.058026 3.981191 -0.017948 0.008204 -0.002039 | 4.019434 4.058563 3.982401 -0.017963 0.008165 -0.002763 |
| 152.6 | A | 0.2698 | 4.019872 4.055556 3.976490 -0.016776 0.008450 -0.001285 | 4.019286 4.061369 3.987245 -0.019165 0.007891 -0.003513 |
| 153.9 | A | 0.3603 | 4.019467 4.062048 3.987134 -0.019348 0.008085 -0.001529 | 4.020102 4.055179 3.976890 -0.016626 0.008380 -0.003145 |
| 162.6 | A | 0.4822 | 4.020418 4.059579 3.983673 -0.018526 0.007091 -0.002890 | 4.018957 4.057840 3.980283 -0.017336 0.009353 -0.001924 |
| 166.1 | A | 0.3635 | 4.019130 4.058991 3.983141 -0.017030 0.008381 -0.002941 | 4.020495 4.058103 3.980689 -0.018950 0.008015 -0.001835 |
| 167.2 | A | 0.5121 | 4.019940 4.059832 3.983057 -0.018039 0.007306 -0.003559 | 4.019638 4.057610 3.981098 -0.017862 0.009141 -0.001129 |
| 176.5 | A | 0.4301 | 4.018277 4.059178 3.983001 -0.016106 0.008413 -0.004010 | 4.021102 4.058265 3.980663 -0.019955 0.007989 -0.000792 |
| 179.1 | A | 0.4260 | 4.019887 4.058148 3.979253 -0.017801 0.007636 -0.004195 | 4.019662 4.059259 3.984448 -0.018212 0.008711 -0.000485 |
| 181.3 | A | 0.2842 | 4.019168 4.058465 3.980711 -0.019086 0.008201 -0.000225 | 4.020294 4.058464 3.982985 -0.016772 0.008189 -0.004575 |
| 183.9 | A | 0.3947 | 4.016542 4.059017 3.979651 -0.020043 0.007999 -0.002519 | 4.023038 4.057952 3.983666 -0.015683 0.008421 -0.002276 |
| 192.6 | A | 0.4389 | 4.018833 4.060435 3.982300 -0.020526 0.008593 -0.003150 | 4.020464 4.056739 3.981293 -0.015406 0.007911 -0.001597 |
| 196.9 | A | 0.5486 | 4.019560 4.057304 3.979624 -0.017820 0.010896 -0.002345 | 4.019668 4.060430 3.984649 -0.018307 0.005825 -0.002249 |
| 198.0 | A | 0.4376 | 4.020863 4.060192 3.984631 -0.018877 0.007916 -0.000449 | 4.018839 4.057211 3.979347 -0.017185 0.008160 -0.004311 |
| 199.6 | A | 0.4046 | 4.017879 4.057373 3.979902 -0.019659 0.007994 -0.002795 | 4.021487 4.060030 3.984198 -0.016192 0.008444 -0.001950 |
| 204.7 | A | 0.4194 | 4.019452 4.058573 3.982395 -0.017472 0.010110 -0.003337 | 4.020066 4.058737 3.981805 -0.018481 0.006252 -0.001399 |
| 211.8 | A | 0.3708 | 4.019650 4.053383 3.980627 -0.019734 0.008784 -0.002329 | 4.019460 4.063869 3.983067 -0.015916 0.007588 -0.002343 |
| 218.7 | A | 0.4146 | 4.023827 4.059906 3.985774 -0.021691 0.008050 -0.002783 | 4.016031 4.057743 3.979054 -0.014093 0.008148 -0.001944 |
| 226.7 | A | 0.4951 | 4.018842 4.055315 3.979670 -0.015447 0.009190 -0.001741 | 4.021440 4.062496 3.985163 -0.020390 0.007189 -0.002875 |
| 229.6 | A | 0.3514 | 4.019491 4.058973 3.982443 -0.016392 0.008732 -0.002282 | 4.020213 4.058122 3.981504 -0.019408 0.007753 -0.002430 |
| 236.5 | A | 0.3484 | 4.019476 4.059683 3.982692 -0.020714 0.007178 -0.003421 | 4.020371 4.057669 3.981271 -0.015176 0.009307 -0.001428 |
| 242.7 | A | 0.2755 | 4.020364 4.058798 3.982268 -0.017630 0.007774 -0.002252 | 4.019011 4.058208 3.981611 -0.018261 0.008634 -0.002571 |
| 246.4 | A | 0.4200 | 4.021443 4.061781 3.984525 -0.018374 0.008835 -0.003311 | 4.018394 4.055466 3.979711 -0.017428 0.007391 -0.001405 |
| 255.9 | A | 0.5045 | 4.019269 4.063565 3.987874 -0.021237 0.008377 0.000194 | 4.020820 4.053573 3.976784 -0.014654 0.008086 -0.004934 |
| 262.9 | A | 0.3599 | 4.017391 4.055739 3.980418 -0.018118 0.008315 -0.002902 | 4.022144 4.061695 3.984046 -0.017713 0.008103 -0.001985 |
| 275.0 | A | 0.3312 | 4.025013 4.064178 3.985673 -0.017907 0.007502 -0.004351 | 4.014410 4.052880 3.978446 -0.017993 0.008922 -0.000461 |
| 283.9 | A | 0.3664 | 4.017915 4.057708 3.980462 -0.019105 0.013013 -0.005112 | 4.021047 4.059631 3.983747 -0.016891 0.003269 0.000399 |
| 291.5 | A | 0.3423 | 4.017834 4.056225 3.977767 -0.020582 0.007454 -0.001198 | 4.022035 4.061535 3.987104 -0.015537 0.008950 -0.003668 |
| 295.6 | A | 0.3648 | 4.018444 4.059329 3.981128 -0.016383 0.006854 -0.000240 | 4.021333 4.057824 3.983177 -0.019538 0.009709 -0.004379 |
| 310.7 | A | 0.2303 | 4.019143 4.058377 3.981871 -0.018425 0.003627 -0.002104 | 4.019626 4.058317 3.981588 -0.017498 0.012789 -0.002663 |
| 316.0 | A | 0.3632 | 4.022337 4.056868 3.980916 -0.016736 0.005884 -0.006693 | 4.018419 4.061426 3.984224 -0.019273 0.010359 0.001708 |
| 323.7 | A | 0.1734 | 4.018856 4.059784 3.982049 -0.015982 0.008568 -0.003115 | 4.019831 4.056643 3.981512 -0.019735 0.007702 -0.001648 |
| 330.4 | A | 0.4779 | 4.026205 4.054591 3.983178 -0.019379 0.005603 -0.000082 | 4.014503 4.063608 3.982181 -0.016606 0.010900 -0.004298 |
| 336.6 | A | 0.3730 | 4.015367 4.061410 3.979156 -0.016496 0.006075 -0.000112 | 4.024058 4.056189 3.984889 -0.019430 0.010286 -0.004926 |
| 338.2 | A | 0.4933 | 4.018150 4.055605 3.978791 -0.013863 0.004471 -0.001743 | 4.021685 4.062816 3.987529 -0.022237 0.012299 -0.003003 |
| 341.3 | A | 0.4088 | 4.019888 4.056133 3.980104 -0.016237 0.006540 0.001787 | 4.019640 4.061785 3.984808 -0.019493 0.009883 -0.006632 |
| 349.3 | A | 0.2602 | 4.022533 4.061735 3.984333 -0.017734 0.006931 0.000051 | 4.016928 4.055092 3.979789 -0.018284 0.009622 -0.004766 |
| 355.1 | A | 0.3250 | 4.020450 4.062417 3.983833 -0.018686 0.006774 -0.003323 | 4.018946 4.054518 3.980250 -0.017358 0.009589 -0.001410 |
| 361.5 | A | 0.2779 | 4.020110 4.056961 3.980955 -0.018961 0.010627 -0.003005 | 4.018747 4.059778 3.982843 -0.016825 0.005731 -0.001688 |
| 366.3 | A | 0.2702 | 4.014720 4.060873 3.984172 -0.018700 0.006830 -0.001553 | 4.025013 4.056548 3.980200 -0.017461 0.009514 -0.003176 |
| 379.8 | A | 0.3524 | 4.016039 4.062575 3.979741 -0.015266 0.008012 -0.006771 | 4.021547 4.054119 3.984324 -0.020737 0.008078 0.002003 |
| 381.6 | A | 0.3013 | 4.022367 4.058555 3.982489 -0.020229 0.008172 -0.009202 | 4.016380 4.058370 3.981412 -0.015670 0.008267 0.004625 |
| 383.6 | A | 0.3447 | 4.022151 4.056612 3.982405 -0.019593 0.006800 -0.004476 | 4.016367 4.059232 3.981662 -0.016577 0.009572 -0.000217 |
| 385.8 | A | 0.2753 | 4.025412 4.054225 3.981721 -0.021887 0.006544 0.000350 | 4.013909 4.063083 3.982652 -0.014118 0.009711 -0.005166 |
| 388.6 | A | 0.2669 | 4.020772 4.054505 3.980536 -0.016796 0.008721 -0.004439 | 4.018475 4.062614 3.983605 -0.019033 0.007749 -0.000515 |
| 395.6 | A | 0.2423 | 4.019291 4.058651 3.982746 -0.017774 0.006154 -0.000504 | 4.019559 4.058356 3.981128 -0.018258 0.010172 -0.004253 |
| 396.7 | A | 0.4157 | 4.019762 4.060935 3.978804 -0.015941 0.009014 -0.001589 | 4.022111 4.059144 3.989122 -0.019982 0.007475 -0.003105 |
| 404.0 | A | 0.3773 | 4.028728 4.053629 3.986861 -0.021340 0.009015 -0.003635 | 4.011076 4.063477 3.977932 -0.014413 0.007510 -0.001197 |
| 407.7 | A | 0.2425 | 4.018481 4.055476 3.972400 -0.019312 0.008328 -0.002174 | 4.021192 4.061953 3.992630 -0.016465 0.008102 -0.002602 |
| 415.0 | A | 0.3040 | 4.011799 4.065953 3.984835 -0.018250 0.008978 -0.005592 | 4.027364 4.050296 3.979277 -0.017291 0.007362 0.000749 |
| 418.4 | A | 0.3319 | 4.020919 4.051242 3.983269 -0.018330 0.007543 -0.001910 | 4.019403 4.066640 3.981910 -0.017589 0.008914 -0.002925 |
| 426.8 | A | 0.3194 | 4.016301 4.062782 3.982631 -0.018298 0.006115 0.004427 | 4.022577 4.053754 3.981405 -0.017892 0.010501 -0.008938 |
| 432.7 | A | 0.3467 | 4.025162 4.059122 3.984692 -0.020841 0.010475 -0.001505 | 4.015373 4.059623 3.980657 -0.015106 0.006108 -0.002896 |
| 439.9 | A | 0.2970 | 4.024484 4.059650 3.978037 -0.020699 0.007161 -0.002082 | 4.015168 4.057775 3.986378 -0.015123 0.009284 -0.002650 |
| 446.7 | A | 0.3804 | 4.020398 4.063164 3.987657 -0.018821 0.004429 -0.002139 | 4.020674 4.055336 3.978037 -0.016925 0.011979 -0.002770 |
| 449.8 | A | 0.3753 | 4.020584 4.054287 3.978731 -0.018491 0.005450 -0.003278 | 4.019437 4.063990 3.985434 -0.017360 0.011003 -0.001554 |
| 453.4 | A | 0.4445 | 4.022073 4.059878 3.985027 -0.020735 0.007971 -0.003528 | 4.018086 4.058156 3.980719 -0.014770 0.008562 -0.001368 |
| 457.8 | A | 0.3319 | 4.019914 4.054719 3.981071 -0.014841 0.007772 -0.002009 | 4.020541 4.063785 3.983759 -0.020798 0.008548 -0.002837 |
| 467.5 | A | 0.2590 | 4.020413 4.059388 3.982100 -0.019413 0.011069 -0.003853 | 4.018767 4.057378 3.981257 -0.016583 0.005467 -0.000901 |
| 471.6 | A | 0.4309 | 4.020382 4.056576 3.974439 -0.021538 0.006271 -0.003027 | 4.023780 4.065293 3.993657 -0.014456 0.009988 -0.001521 |
| 476.7 | A | 0.3610 | 4.020536 4.061147 3.983487 -0.017455 0.003992 -0.004182 | 4.020482 4.056941 3.981231 -0.018170 0.012301 -0.000554 |
| 484.8 | A | 0.3856 | 4.018727 4.068997 3.981378 -0.018792 0.008696 -0.003759 | 4.022226 4.050882 3.984764 -0.016987 0.007650 -0.001090 |
| 495.2 | A | 0.2807 | 4.019621 4.059385 3.979321 -0.018042 0.008513 -0.000527 | 4.020378 4.058926 3.985587 -0.017644 0.007882 -0.004445 |
| 499.9 | A | 0.2675 | 4.021904 4.057367 3.984394 -0.013682 0.009432 -0.002388 | 4.017564 4.060855 3.979956 -0.022030 0.006879 -0.002235 |
| 506.3 | A | 0.2932 | 4.019650 4.057720 3.981934 -0.016736 0.006164 -0.004714 | 4.020262 4.059629 3.981718 -0.019182 0.010226 -0.000210 |
| 519.5 | A | 0.3082 | 4.026582 4.069952 3.994424 -0.014514 0.009379 -0.002544 | 4.015367 4.050764 3.974778 -0.021247 0.006896 -0.002667 |
| 523.0 | A | 0.3392 | 4.019495 4.059714 3.978548 -0.021235 0.011594 -0.000707 | 4.022967 4.060445 3.987359 -0.014662 0.004978 -0.004346 |
| 528.1 | A | 0.2645 | 4.018710 4.062416 3.978183 -0.020765 0.007228 -0.003620 | 4.021893 4.056197 3.986881 -0.015266 0.008890 -0.000973 |
| 535.4 | A | 0.2580 | 4.018641 4.060974 3.999316 -0.016220 0.008049 -0.002717 | 4.021487 4.057294 3.966538 -0.019125 0.008236 -0.001986 |
| 547.1 | A | 0.3552 | 4.025342 4.061615 3.982771 -0.015741 0.008484 -0.000293 | 4.017184 4.060423 3.984302 -0.020057 0.007541 -0.003799 |
| 552.3 | A | 0.3559 | 4.022228 4.060862 3.981900 -0.017081 0.006935 -0.006692 | 4.021226 4.059205 3.984591 -0.018989 0.009842 0.001304 |
| 563.7 | A | 0.3006 | 4.018665 4.053719 3.977732 -0.018814 0.008056 -0.001995 | 4.022345 4.065130 3.988874 -0.016887 0.008261 -0.002699 |
| 574.9 | A | 0.2461 | 4.020113 4.059357 3.982241 -0.017843 0.010326 -0.001431 | 4.020975 4.058785 3.982642 -0.017975 0.006087 -0.003360 |
| 585.8 | A | 0.2740 | 4.020657 4.060922 3.974245 -0.017332 0.008040 -0.001931 | 4.020165 4.058131 3.991948 -0.018491 0.008359 -0.002842 |
| 588.2 | A | 0.2443 | 4.022193 4.060015 3.985867 -0.015792 0.014584 0.002991 | 4.019932 4.060423 3.979459 -0.019382 0.002157 -0.007977 |
| 588.4 | A | 0.2541 | 4.020070 4.051135 3.976341 -0.011365 0.006903 -0.004436 | 4.022547 4.069084 3.989253 -0.025088 0.009314 -0.000275 |
| 602.3 | A | 0.1962 | 4.020299 4.057775 3.983602 -0.016756 0.007700 -0.002635 | 4.020134 4.060676 3.982430 -0.019122 0.008680 -0.002159 |
| 606.8 | A | 0.2567 | 4.005492 4.045160 3.956333 -0.018481 0.008337 -0.001920 | 4.035470 4.073974 4.011372 -0.017428 0.008173 -0.002835 |
| 610.6 | A | 0.2252 | 4.029111 4.061257 3.980379 -0.015586 0.008612 -0.001870 | 4.011574 4.056909 3.985042 -0.020558 0.007845 -0.002866 |
| 615.7 | A | 0.1998 | 4.021273 4.059360 3.982933 -0.017873 0.002755 -0.003840 | 4.019208 4.058374 3.982230 -0.017942 0.013617 -0.000933 |
| 620.7 | A | 0.3501 | 4.032969 4.067814 4.003984 -0.019920 0.007610 -0.001903 | 4.011331 4.054740 3.967896 -0.015562 0.008948 -0.002775 |
| 635.4 | A | 0.2716 | 4.026928 4.067731 3.999303 -0.017069 0.008729 -0.003459 | 4.013774 4.050981 3.967624 -0.018693 0.007728 -0.001222 |
| 637.9 | A | 0.3068 | 4.010090 4.057810 3.955448 -0.013845 0.006947 -0.002337 | 4.033722 4.064366 4.020539 -0.021937 0.010147 -0.002748 |
| 658.1 | A | 0.1791 | 4.019036 4.060238 3.985822 -0.018097 0.004198 -0.002272 | 4.019937 4.056765 3.978311 -0.018304 0.012197 -0.002316 |
| 671.6 | A | 0.2861 | 4.025652 4.063638 3.989828 -0.017165 0.008553 -0.002347 | 4.018481 4.058051 3.980498 -0.018153 0.007957 -0.002368 |
| 692.3 | A | 0.2020 | 4.014645 4.053342 3.977630 -0.018409 0.009323 -0.002818 | 4.024603 4.063711 3.986041 -0.017438 0.007112 -0.001908 |
| 693.8 | A | 0.2515 | 3.990378 4.028401 3.954676 -0.019766 0.007521 -0.002349 | 4.060094 4.100135 4.014272 -0.015186 0.008869 -0.002358 |
| 703.4 | A | 0.2119 | 4.020277 4.056430 3.980390 -0.016574 0.008905 -0.001400 | 4.018920 4.060729 3.983448 -0.019296 0.007347 -0.003369 |
| 705.7 | A | 0.2397 | 4.013340 4.057067 3.978857 -0.017940 0.008852 -0.002264 | 4.026673 4.060908 3.985700 -0.017903 0.007565 -0.002516 |
| 718.8 | A | 0.2531 | 4.018987 4.053491 3.978581 -0.018478 0.007340 -0.004468 | 4.020555 4.064074 3.985805 -0.017602 0.009527 -0.000073 |
| 734.5 | A | 0.2199 | 4.038847 4.065498 4.000402 -0.017955 0.007982 -0.002652 | 4.004904 4.053789 3.967425 -0.018274 0.008420 -0.002157 |
| 742.2 | A | 0.1768 | 4.015117 4.057341 3.982439 -0.020017 0.006899 -0.002279 | 4.024894 4.060438 3.982815 -0.016146 0.009523 -0.002541 |
| 766.2 | A | 0.2701 | 4.026211 4.069758 3.997275 -0.020771 0.008902 -0.003212 | 4.015838 4.049858 3.971900 -0.014723 0.007400 -0.001597 |
| 784.1 | A | 0.1878 | 4.014821 4.055992 3.976586 -0.019682 0.008240 -0.001667 | 4.025777 4.062352 3.989730 -0.015960 0.008059 -0.003173 |
| 894.1 | A | 0.1445 | 4.024620 4.060046 3.988247 -0.018554 0.009017 -0.002083 | 4.014658 4.057029 3.976526 -0.017237 0.007355 -0.002722 |
| 948.5 | A | 0.1398 | 4.019777 4.058608 3.978962 -0.015494 0.008631 -0.002516 | 4.018740 4.058342 3.985353 -0.020381 0.007755 -0.002264 |

The mean of a mode's two senses misses the relaxed cell's ε∞ by up to 0.035, mostly because these runs sample the k-points differently. What the two senses share cancels in their difference.

So the Raman tensors, in Å²/√amu, are as follows, with one for each partner of a degenerate mode.

| cm⁻¹ | Symmetry | xx | yy | zz | yz | xz | xy |
| --- | --- | --- | --- | --- | --- | --- | --- |
| 46.9 | A | -0.007 | -0.028 | 0.029 | -0.131 | 0.029 | -0.004 |
| 51.7 | A | 0.034 | 0.131 | 0.057 | 0.075 | 0.012 | -0.008 |
| 66.6 | A | -0.036 | 0.102 | -0.008 | -0.009 | -0.054 | -0.105 |
| 67.8 | A | -0.161 | 0.218 | -0.036 | -0.154 | 0.024 | -0.024 |
| 73.9 | A | 0.036 | -0.085 | -0.126 | 0.065 | 0.000 | 0.026 |
| 91.0 | A | -0.008 | -0.047 | -0.190 | 0.077 | -0.033 | 0.027 |
| 97.9 | A | 0.066 | 0.080 | 0.373 | -0.185 | 0.055 | 0.008 |
| 106.6 | A | 0.122 | -0.080 | 0.148 | -0.070 | -0.162 | 0.104 |
| 108.4 | A | -0.115 | -0.218 | -0.292 | 0.063 | 0.118 | -0.191 |
| 126.1 | A | -0.148 | 0.023 | -0.063 | 0.161 | -0.107 | 0.188 |
| 133.4 | A | -0.002 | -0.022 | -0.050 | 0.001 | 0.002 | 0.030 |
| 152.6 | A | 0.036 | -0.357 | -0.661 | 0.146 | 0.034 | 0.137 |
| 153.9 | A | -0.029 | 0.316 | 0.471 | -0.126 | -0.014 | 0.074 |
| 162.6 | A | 0.050 | 0.060 | 0.117 | -0.041 | -0.078 | -0.033 |
| 166.1 | A | -0.062 | 0.040 | 0.112 | 0.088 | 0.017 | -0.050 |
| 167.2 | A | 0.010 | 0.072 | 0.063 | -0.006 | -0.059 | -0.079 |
| 176.5 | A | -0.109 | 0.035 | 0.090 | 0.148 | 0.017 | -0.124 |
| 179.1 | A | 0.009 | -0.043 | -0.202 | 0.016 | -0.042 | -0.144 |
| 181.3 | A | -0.066 | 0.000 | -0.133 | -0.135 | 0.000 | 0.254 |
| 183.9 | A | -0.273 | 0.045 | -0.169 | -0.183 | -0.018 | -0.010 |
| 192.6 | A | -0.062 | 0.140 | 0.038 | -0.194 | 0.026 | -0.059 |
| 196.9 | A | -0.003 | -0.094 | -0.152 | 0.014 | 0.153 | -0.003 |
| 198.0 | A | 0.077 | 0.113 | 0.200 | -0.064 | -0.009 | 0.146 |
| 199.6 | A | -0.148 | -0.109 | -0.176 | -0.142 | -0.019 | -0.035 |
| 204.7 | A | -0.024 | -0.006 | 0.023 | 0.040 | 0.153 | -0.077 |
| 211.8 | A | 0.008 | -0.469 | -0.109 | -0.171 | 0.053 | 0.001 |
| 218.7 | A | 0.312 | 0.086 | 0.269 | -0.304 | -0.004 | -0.033 |
| 226.7 | A | -0.087 | -0.240 | -0.184 | 0.166 | 0.067 | 0.038 |
| 229.6 | A | -0.034 | 0.040 | 0.044 | 0.142 | 0.046 | 0.007 |
| 236.5 | A | -0.043 | 0.096 | 0.068 | -0.264 | -0.101 | -0.095 |
| 242.7 | A | 0.081 | 0.036 | 0.040 | 0.038 | -0.052 | 0.019 |
| 246.4 | A | 0.120 | 0.249 | 0.190 | -0.037 | 0.057 | -0.075 |
| 255.9 | A | -0.051 | 0.328 | 0.364 | -0.216 | 0.009 | 0.169 |
| 262.9 | A | -0.219 | -0.274 | -0.167 | -0.018 | 0.010 | -0.042 |
| 275.0 | A | 0.531 | 0.566 | 0.362 | 0.004 | -0.071 | -0.195 |
| 283.9 | A | -0.142 | -0.087 | -0.149 | -0.100 | 0.441 | -0.249 |
| 291.5 | A | -0.203 | -0.257 | -0.452 | -0.245 | -0.073 | 0.120 |
| 295.6 | A | -0.131 | 0.068 | -0.093 | 0.143 | -0.130 | 0.188 |
| 310.7 | A | -0.035 | 0.004 | 0.020 | -0.067 | -0.660 | 0.040 |
| 316.0 | A | 0.179 | -0.208 | -0.151 | 0.116 | -0.204 | -0.384 |
| 323.7 | A | -0.093 | 0.300 | 0.051 | 0.359 | 0.083 | -0.140 |
| 330.4 | A | 0.406 | -0.313 | 0.035 | -0.096 | -0.184 | 0.146 |
| 336.6 | A | -0.386 | 0.232 | -0.255 | 0.131 | -0.187 | 0.214 |
| 338.2 | A | -0.119 | -0.242 | -0.294 | 0.281 | -0.263 | 0.042 |
| 341.3 | A | 0.010 | -0.229 | -0.191 | 0.132 | -0.136 | 0.341 |
| 349.3 | A | 0.357 | 0.423 | 0.290 | 0.035 | -0.172 | 0.307 |
| 355.1 | A | 0.077 | 0.403 | 0.183 | -0.068 | -0.144 | -0.098 |
| 361.5 | A | 0.081 | -0.168 | -0.113 | -0.128 | 0.292 | -0.079 |
| 366.3 | A | -0.632 | 0.265 | 0.244 | -0.075 | -0.165 | 0.100 |
| 379.8 | A | -0.259 | 0.398 | -0.216 | 0.257 | -0.003 | -0.413 |
| 381.6 | A | 0.329 | 0.010 | 0.059 | -0.251 | -0.005 | -0.761 |
| 383.6 | A | 0.278 | -0.126 | 0.036 | -0.145 | -0.133 | -0.205 |
| 385.8 | A | 0.693 | -0.534 | -0.056 | -0.468 | -0.191 | 0.332 |
| 388.6 | A | 0.143 | -0.504 | -0.191 | 0.139 | 0.060 | -0.244 |
| 395.6 | A | -0.018 | 0.020 | 0.111 | 0.033 | -0.275 | 0.257 |
| 396.7 | A | -0.094 | 0.071 | -0.411 | 0.161 | 0.062 | 0.060 |
| 404.0 | A | 0.776 | -0.433 | 0.392 | -0.304 | 0.066 | -0.107 |
| 407.7 | A | -0.185 | -0.443 | -1.383 | -0.195 | 0.015 | 0.029 |
| 415.0 | A | -0.849 | 0.854 | 0.303 | -0.052 | 0.088 | -0.346 |
| 418.4 | A | 0.076 | -0.769 | 0.068 | -0.037 | -0.068 | 0.051 |
| 426.8 | A | -0.326 | 0.469 | 0.064 | -0.021 | -0.227 | 0.694 |
| 432.7 | A | 0.468 | -0.024 | 0.193 | -0.274 | 0.208 | 0.066 |
| 439.9 | A | 0.520 | 0.105 | -0.466 | -0.311 | -0.119 | 0.032 |
| 446.7 | A | -0.012 | 0.341 | 0.419 | -0.082 | -0.330 | 0.027 |
| 449.8 | A | 0.051 | -0.429 | -0.296 | -0.051 | -0.245 | -0.076 |
| 453.4 | A | 0.149 | 0.064 | 0.161 | -0.223 | -0.022 | -0.081 |
| 457.8 | A | -0.031 | -0.453 | -0.134 | 0.298 | -0.040 | 0.041 |
| 467.5 | A | 0.105 | 0.129 | 0.054 | -0.181 | 0.359 | -0.189 |
| 471.6 | A | -0.131 | -0.335 | -0.739 | -0.273 | -0.143 | -0.058 |
| 476.7 | A | 0.002 | 0.193 | 0.104 | 0.033 | -0.382 | -0.167 |
| 484.8 | A | -0.150 | 0.779 | -0.146 | -0.078 | 0.045 | -0.115 |
| 495.2 | A | -0.045 | 0.027 | -0.370 | -0.023 | 0.036 | 0.231 |
| 499.9 | A | 0.269 | -0.216 | 0.275 | 0.517 | 0.159 | -0.009 |
| 506.3 | A | -0.035 | -0.108 | 0.012 | 0.139 | -0.229 | -0.255 |
| 519.5 | A | 0.603 | 1.032 | 1.057 | 0.362 | 0.134 | 0.007 |
| 523.0 | A | -0.170 | -0.036 | -0.431 | -0.321 | 0.324 | 0.178 |
| 528.1 | A | -0.200 | 0.390 | -0.545 | -0.345 | -0.104 | -0.166 |
| 535.4 | A | -0.183 | 0.236 | 2.106 | 0.187 | -0.012 | -0.047 |
| 547.1 | A | 0.381 | 0.056 | -0.071 | 0.201 | 0.044 | 0.164 |
| 552.3 | A | 0.047 | 0.077 | -0.125 | 0.089 | -0.136 | -0.373 |
| 563.7 | A | -0.203 | -0.629 | -0.615 | -0.106 | -0.012 | 0.039 |
| 574.9 | A | -0.058 | 0.039 | -0.027 | 0.009 | 0.286 | 0.130 |
| 585.8 | A | 0.030 | 0.169 | -1.071 | 0.070 | -0.019 | 0.055 |
| 588.2 | A | 0.153 | -0.028 | 0.435 | 0.244 | 0.843 | 0.745 |
| 588.4 | A | -0.162 | -1.171 | -0.843 | 0.895 | -0.157 | -0.272 |
| 602.3 | A | 0.014 | -0.245 | 0.099 | 0.200 | -0.083 | -0.040 |
| 606.8 | A | -1.936 | -1.861 | -3.555 | -0.068 | 0.010 | 0.059 |
| 610.6 | A | 1.291 | 0.320 | -0.343 | 0.366 | 0.056 | 0.073 |
| 615.7 | A | 0.171 | 0.082 | 0.058 | 0.006 | -0.902 | -0.241 |
| 620.7 | A | 1.025 | 0.619 | 1.709 | -0.206 | -0.064 | 0.041 |
| 635.4 | A | 0.803 | 1.022 | 1.934 | 0.099 | 0.061 | -0.136 |
| 637.9 | A | -1.277 | -0.354 | -3.518 | 0.438 | -0.173 | 0.022 |
| 658.1 | A | -0.083 | 0.322 | 0.695 | 0.019 | -0.741 | 0.003 |
| 671.6 | A | 0.416 | 0.324 | 0.541 | 0.057 | 0.035 | 0.001 |
| 692.3 | A | -0.817 | -0.851 | -0.690 | -0.080 | 0.181 | -0.075 |
| 693.8 | A | -4.597 | -4.730 | -3.929 | -0.302 | -0.089 | 0.001 |
| 703.4 | A | 0.106 | -0.336 | -0.239 | 0.213 | 0.122 | 0.154 |
| 705.7 | A | -0.922 | -0.266 | -0.473 | -0.003 | 0.089 | 0.017 |
| 718.8 | A | -0.103 | -0.693 | -0.473 | -0.057 | -0.143 | -0.288 |
| 734.5 | A | 2.559 | 0.883 | 2.487 | 0.025 | -0.033 | -0.037 |
| 742.2 | A | -0.917 | -0.290 | -0.035 | -0.362 | -0.247 | 0.025 |
| 766.2 | A | 0.637 | 1.221 | 1.557 | -0.372 | 0.092 | -0.099 |
| 784.1 | A | -0.967 | -0.561 | -1.160 | -0.329 | 0.016 | 0.133 |
| 894.1 | A | 1.143 | 0.346 | 1.345 | -0.151 | 0.191 | 0.073 |
| 948.5 | A | 0.123 | 0.032 | -0.758 | 0.579 | 0.104 | -0.030 |

## The lines of a powder

A powder sees only a tensor's mean a and its anisotropy γ, summed in squares over any partners. The activity, here for each primitive cell, is 45a² + 7γ², and the depolarisation ratio is 3γ²/(45a² + 4γ²), which is 0.75 unless the mode keeps the whole symmetry. For the strongest line, at 694 cm⁻¹ (A), a² = 19.5236 and γ² = 0.8491 Å⁴/amu, so 45a² + 7γ² = 884.51. A line's area is the activity times (ν₀ − ν)⁴ (n + 1)/ν, where ν₀ is the laser's 18,797 cm⁻¹ and n is the mode's occupation, here 0.037 at 300 K. These modes include polar ones. Light that is sent straight back makes a wave along its own path, whose field mixes those modes and moves some of their scattering to other frequencies. So the waves were found for 300 directions, and each one's scattering was shared among the modes that it is made of, with a weight of 1/(1 + (Δ/15 cm⁻¹)⁴) for its distance Δ from each. That usually lowers a polar line's activity, and mixing can raise it. The depolarisation ratios are those of the plain tensors. For this line the activity that is seen becomes 675.22. As the share of the light that is sent straight back, this line's is 152 × 10⁻⁹ per cm and steradian.

| cm⁻¹ | Symmetry | a² | γ² | Activity (Å⁴/amu) | Activity seen | Depolarisation | Area (strongest = 100) | Kinetic energy and motion |
| --- | --- | --- | --- | --- | --- | --- | --- | --- |
| 46.9 | A | 0 | 0.0569 | 0.398 | 0.417 | 0.75 | 5.0 | Hg 73% |
| 51.7 | A | 0.0055 | 0.0250 | 0.421 | 0.401 | 0.22 | 4.0 | Hg 68% |
| 66.6 | A | 0.0004 | 0.0580 | 0.423 | 0.426 | 0.70 | 2.7 | O 30%, Fe 29%, Al 17% |
| 67.8 | A | 0.0001 | 0.186 | 1.30 | 1.30 | 0.75 | 7.9 | Hg 44%, Fe 19% |
| 73.9 | A | 0.0034 | 0.0358 | 0.403 | 0.394 | 0.36 | 2.0 | O 35%, Fe 32%, Al 18% |
| 91.0 | A | 0.0067 | 0.0509 | 0.657 | 0.759 | 0.30 | 2.7 | Fe 42%, Hg 23%, O 18% |
| 97.9 | A | 0.0299 | 0.202 | 2.76 | 2.63 | 0.28 | 8.1 | Fe 48%, O 17% |
| 106.6 | A | 0.0040 | 0.173 | 1.39 | 1.68 | 0.60 | 4.4 | O 57%, Ca 18% |
| 108.4 | A | 0.0434 | 0.187 | 3.26 | 2.88 | 0.21 | 7.4 | Ca 63% |
| 126.1 | A | 0.0039 | 0.240 | 1.86 | 1.66 | 0.63 | 3.3 | Ca 75% |
| 133.4 | A | 0.0006 | 0.0045 | 0.0595 | 0.0526 | 0.29 | 0.1 | Fe 88% |
| 152.6 | A | 0.107 | 0.490 | 8.25 | 8.20 | 0.22 | 11.5 | O 37%, Fe 30%, Ca 24% |
| 153.9 | A | 0.0639 | 0.262 | 4.71 | 4.20 | 0.20 | 5.8 | Ca 32%, O 31%, Fe 25% |
| 162.6 | A | 0.0057 | 0.0303 | 0.469 | 0.614 | 0.24 | 0.8 | Mn 36%, O 23%, Ca 17% |
| 166.1 | A | 0.0009 | 0.0546 | 0.423 | 0.426 | 0.63 | 0.5 | O 38%, Mn 27%, Fe 23% |
| 167.2 | A | 0.0023 | 0.0326 | 0.334 | 0.517 | 0.41 | 0.6 | Fe 30%, Mn 30%, O 26% |
| 176.5 | A | 0 | 0.145 | 1.01 | 0.981 | 0.75 | 1.1 | Fe 47%, O 24% |
| 179.1 | A | 0.0062 | 0.105 | 1.01 | 0.935 | 0.45 | 1.0 | Fe 40%, Ca 27%, O 20% |
| 181.3 | A | 0.0044 | 0.261 | 2.02 | 1.88 | 0.63 | 2.0 | O 39%, Fe 25%, Ca 18% |
| 183.9 | A | 0.0175 | 0.180 | 2.05 | 1.64 | 0.36 | 1.7 | Ca 33%, Fe 31%, O 19% |
| 192.6 | A | 0.0015 | 0.155 | 1.15 | 1.13 | 0.68 | 1.1 | Mn 34%, Fe 27%, O 21% |
| 196.9 | A | 0.0069 | 0.0881 | 0.928 | 0.961 | 0.40 | 0.9 | Fe 36%, Mn 28% |
| 198.0 | A | 0.0169 | 0.0889 | 1.38 | 1.29 | 0.24 | 1.2 | Mn 38%, Fe 28%, O 17% |
| 199.6 | A | 0.0208 | 0.0687 | 1.42 | 1.93 | 0.17 | 1.7 | Mn 40%, Fe 22%, O 18% |
| 204.7 | A | 0 | 0.0939 | 0.658 | 0.899 | 0.75 | 0.8 | Mn 33%, O 27%, Al 20% |
| 211.8 | A | 0.0360 | 0.282 | 3.59 | 3.73 | 0.31 | 3.0 | Mn 42%, Fe 36% |
| 218.7 | A | 0.0494 | 0.324 | 4.49 | 4.21 | 0.28 | 3.3 | Fe 34%, O 29% |
| 226.7 | A | 0.0291 | 0.118 | 2.14 | 1.92 | 0.20 | 1.4 | O 35%, Fe 23%, Al 17% |
| 229.6 | A | 0.0003 | 0.0731 | 0.524 | 0.585 | 0.72 | 0.4 | O 42%, Al 18%, Mn 17% |
| 236.5 | A | 0.0016 | 0.282 | 2.05 | 2.11 | 0.70 | 1.4 | O 42%, Fe 27%, Al 20% |
| 242.7 | A | 0.0027 | 0.0154 | 0.230 | 0.239 | 0.25 | 0.2 | O 54%, Al 33% |
| 246.4 | A | 0.0348 | 0.0434 | 1.87 | 1.72 | 0.07 | 1.1 | Al 33%, O 33%, Fe 18% |
| 255.9 | A | 0.0458 | 0.385 | 4.75 | 4.77 | 0.32 | 2.9 | O 41%, Al 20%, Ca 18% |
| 262.9 | A | 0.0485 | 0.0153 | 2.29 | 2.63 | 0.02 | 1.5 | O 54%, Al 24% |
| 275.0 | A | 0.236 | 0.164 | 11.8 | 11.2 | 0.04 | 6.0 | O 52%, Ca 17%, Al 16% |
| 283.9 | A | 0.0158 | 0.803 | 6.33 | 6.82 | 0.61 | 3.5 | O 39%, Al 34%, Fe 19% |
| 291.5 | A | 0.0926 | 0.290 | 6.19 | 5.19 | 0.16 | 2.6 | O 42%, Fe 27%, Al 19% |
| 295.6 | A | 0.0027 | 0.252 | 1.89 | 2.39 | 0.67 | 1.2 | O 38%, Fe 29%, Al 17% |
| 310.7 | A | 0 | 1.33 | 9.28 | 8.41 | 0.75 | 3.8 | O 91% |
| 316.0 | A | 0.0036 | 0.738 | 5.33 | 5.39 | 0.71 | 2.4 | O 63%, Al 17%, Fe 16% |
| 323.7 | A | 0.0074 | 0.585 | 4.43 | 4.79 | 0.66 | 2.0 | O 87% |
| 330.4 | A | 0.0018 | 0.581 | 4.15 | 3.26 | 0.72 | 1.3 | O 53%, Al 28%, Fe 16% |
| 336.6 | A | 0.0186 | 0.612 | 5.12 | 4.31 | 0.56 | 1.7 | O 60%, Fe 20% |
| 338.2 | A | 0.0476 | 0.475 | 5.47 | 4.56 | 0.35 | 1.8 | O 44%, Al 36%, Fe 17% |
| 341.3 | A | 0.0187 | 0.507 | 4.39 | 6.49 | 0.53 | 2.5 | O 49%, Al 34% |
| 349.3 | A | 0.127 | 0.388 | 8.45 | 6.25 | 0.16 | 2.4 | O 70%, Al 18% |
| 355.1 | A | 0.0488 | 0.187 | 3.51 | 3.16 | 0.19 | 1.2 | O 73%, Al 18% |
| 361.5 | A | 0.0044 | 0.375 | 2.82 | 3.88 | 0.66 | 1.4 | O 94% |
| 366.3 | A | 0.0017 | 0.915 | 6.48 | 8.92 | 0.73 | 3.1 | O 65%, Al 20% |
| 379.8 | A | 0.0007 | 1.11 | 7.83 | 6.47 | 0.75 | 2.2 | O 80% |
| 381.6 | A | 0.0177 | 2.01 | 14.9 | 9.66 | 0.68 | 3.2 | O 84% |
| 383.6 | A | 0.0039 | 0.367 | 2.74 | 4.42 | 0.67 | 1.5 | O 77%, Al 17% |
| 385.8 | A | 0.0012 | 2.24 | 15.8 | 9.96 | 0.75 | 3.2 | O 70%, Al 17% |
| 388.6 | A | 0.0338 | 0.561 | 5.45 | 8.77 | 0.45 | 2.8 | O 83% |
| 395.6 | A | 0.0014 | 0.441 | 3.15 | 3.49 | 0.72 | 1.1 | O 75% |
| 396.7 | A | 0.0209 | 0.281 | 2.91 | 6.50 | 0.41 | 2.0 | Fe 44%, O 42% |
| 404.0 | A | 0.0601 | 1.47 | 13.0 | 15.0 | 0.51 | 4.6 | O 66%, Al 18% |
| 407.7 | A | 0.449 | 1.31 | 29.4 | 15.8 | 0.15 | 4.8 | O 79%, Fe 15% |
| 415.0 | A | 0.0105 | 2.65 | 19.1 | 19.4 | 0.72 | 5.7 | O 72%, Al 16% |
| 418.4 | A | 0.0435 | 0.733 | 7.09 | 11.7 | 0.45 | 3.4 | O 77% |
| 426.8 | A | 0.0047 | 2.07 | 14.7 | 13.1 | 0.73 | 3.7 | O 74%, Al 18% |
| 432.7 | A | 0.0451 | 0.551 | 5.89 | 6.83 | 0.39 | 1.9 | O 61%, Al 22% |
| 439.9 | A | 0.0028 | 1.07 | 7.62 | 6.26 | 0.73 | 1.7 | O 67%, Al 27% |
| 446.7 | A | 0.0623 | 0.507 | 6.35 | 4.85 | 0.32 | 1.3 | O 48%, Al 36% |
| 449.8 | A | 0.0505 | 0.389 | 5.00 | 4.29 | 0.30 | 1.1 | O 56%, Al 33% |
| 453.4 | A | 0.0155 | 0.178 | 1.94 | 3.55 | 0.38 | 0.9 | O 60%, Al 28% |
| 457.8 | A | 0.0425 | 0.422 | 4.87 | 4.03 | 0.35 | 1.0 | O 63%, Al 22% |
| 467.5 | A | 0.0092 | 0.596 | 4.59 | 5.19 | 0.64 | 1.3 | O 76%, Al 18%; stretches Al–O |
| 471.6 | A | 0.161 | 0.582 | 11.3 | 9.45 | 0.18 | 2.3 | O 49%, Fe 26%, Al 22% |
| 476.7 | A | 0.0100 | 0.550 | 4.30 | 3.90 | 0.62 | 0.9 | O 51%, Al 43%; stretches Al–O |
| 484.8 | A | 0.0259 | 0.923 | 7.63 | 6.21 | 0.57 | 1.5 | O 54%, Al 37%; stretches Al–O |
| 495.2 | A | 0.0167 | 0.300 | 2.85 | 4.15 | 0.46 | 1.0 | O 73%, Al 20% |
| 499.9 | A | 0.0119 | 1.12 | 8.35 | 7.86 | 0.67 | 1.8 | O 84% |
| 506.3 | A | 0.0019 | 0.421 | 3.03 | 7.78 | 0.71 | 1.7 | O 88% |
| 519.5 | A | 0.806 | 0.642 | 40.7 | 23.5 | 0.05 | 5.1 | O 77%, Al 18% |
| 523.0 | A | 0.0450 | 0.840 | 7.90 | 9.07 | 0.47 | 1.9 | O 77%, Al 18% |
| 528.1 | A | 0.0140 | 1.14 | 8.63 | 8.02 | 0.66 | 1.7 | O 79%, Al 16% |
| 535.4 | A | 0.518 | 4.57 | 55.3 | 52.4 | 0.33 | 10.9 | O 77% |
| 547.1 | A | 0.0148 | 0.371 | 3.26 | 3.55 | 0.52 | 0.7 | O 80% |
| 552.3 | A | 0 | 0.531 | 3.72 | 4.12 | 0.75 | 0.8 | O 83% |
| 563.7 | A | 0.233 | 0.215 | 12.0 | 13.2 | 0.06 | 2.6 | Al 55%, O 37%; stretches Al–O |
| 574.9 | A | 0.0002 | 0.303 | 2.13 | 2.10 | 0.74 | 0.4 | O 78%, Al 20%; stretches Al–O |
| 585.8 | A | 0.0846 | 1.41 | 13.7 | 15.2 | 0.45 | 2.8 | O 63%, Al 35%; stretches Al–O |
| 588.2 | A | 0.0349 | 4.14 | 30.5 | 31.0 | 0.68 | 5.7 | O 91% |
| 588.4 | A | 0.526 | 3.50 | 48.1 | 41.0 | 0.28 | 7.5 | O 92% |
| 602.3 | A | 0.0019 | 0.242 | 1.78 | 43.6 | 0.69 | 7.7 | O 80% |
| 606.8 | A | 6.01 | 2.77 | 290 | 224 | 0.03 | 39.4 | O 83% |
| 610.6 | A | 0.179 | 2.45 | 25.2 | 37.3 | 0.41 | 6.5 | O 82%; stretches Al–O |
| 615.7 | A | 0.0108 | 2.62 | 18.9 | 22.6 | 0.72 | 3.9 | O 91%; stretches Al–O |
| 620.7 | A | 1.25 | 1.06 | 63.6 | 29.2 | 0.05 | 5.0 | O 70%, Al 26% |
| 635.4 | A | 1.57 | 1.18 | 78.9 | 90.7 | 0.05 | 15.0 | O 58%, Al 41%; stretches Al–O |
| 637.9 | A | 2.95 | 8.61 | 193 | 130 | 0.15 | 21.4 | O 62%, Al 34%; stretches Al–O |
| 658.1 | A | 0.0968 | 2.11 | 19.1 | 23.4 | 0.49 | 3.7 | O 67%, Al 32%; stretches Al–O |
| 671.6 | A | 0.182 | 0.0491 | 8.54 | 28.7 | 0.02 | 4.4 | O 78%, Al 17%; stretches Al–O |
| 692.3 | A | 0.618 | 0.156 | 28.9 | 177 | 0.02 | 26.2 | O 71%, Al 29%; stretches Al–O |
| 693.8 | A | 19.5 | 0.849 | 885 | 675 | 0.00 | 100.0 | O 89% |
| 703.4 | A | 0.0245 | 0.414 | 4.00 | 21.4 | 0.45 | 3.1 | O 69%, Al 31%; stretches Al–O |
| 705.7 | A | 0.307 | 0.363 | 16.3 | 20.9 | 0.07 | 3.0 | O 73%, Al 26%; stretches Al–O |
| 718.8 | A | 0.179 | 0.588 | 12.2 | 14.7 | 0.17 | 2.1 | O 68%, Al 31%; stretches Al–O |
| 734.5 | A | 3.91 | 2.70 | 195 | 128 | 0.04 | 17.6 | O 97% |
| 742.2 | A | 0.172 | 1.20 | 16.1 | 44.2 | 0.29 | 6.0 | O 85%; stretches Al–O |
| 766.2 | A | 1.30 | 1.12 | 66.2 | 31.5 | 0.05 | 4.1 | O 82%, Al 17%; stretches Al–O |
| 784.1 | A | 0.803 | 0.659 | 40.8 | 36.2 | 0.05 | 4.6 | O 82%, Al 16%; stretches Al–O |
| 894.1 | A | 0.893 | 1.03 | 47.4 | 45.1 | 0.07 | 4.8 | O 74%, Al 25%; stretches Al–O |
| 948.5 | A | 0.0405 | 1.75 | 14.0 | 14.4 | 0.59 | 1.4 | O 77%, Al 23%; stretches Al–O |

The Raman tensors are static ones, which hold for a laser well below the crystal's electronic transitions. On its k-mesh, r²SCAN+rVV10+U gives a gap of 1.63 eV and a smallest direct gap of 1.85 eV. The HSE06 run for the field gives a gap of 1.67 eV on its own mesh. The laser's 2.33 eV is above every gap calculated here, so the crystal is likely to absorb the light and scatter it resonantly.

These gaps are only a guide to where absorption starts, since semilocal functionals tend to make gaps too small, a k-mesh can miss the band edges, and excitons are left out. The modes' frequencies and symmetries don't depend on the laser, but the strengths are those of scattering far from resonance, and a spectrum measured with this laser may have different ones.

A band gap doesn't give the energies of any transitions within the d shell of Fe and the d shell of Mn, which can lie below it. One near the laser's energy could change the lines' strengths.

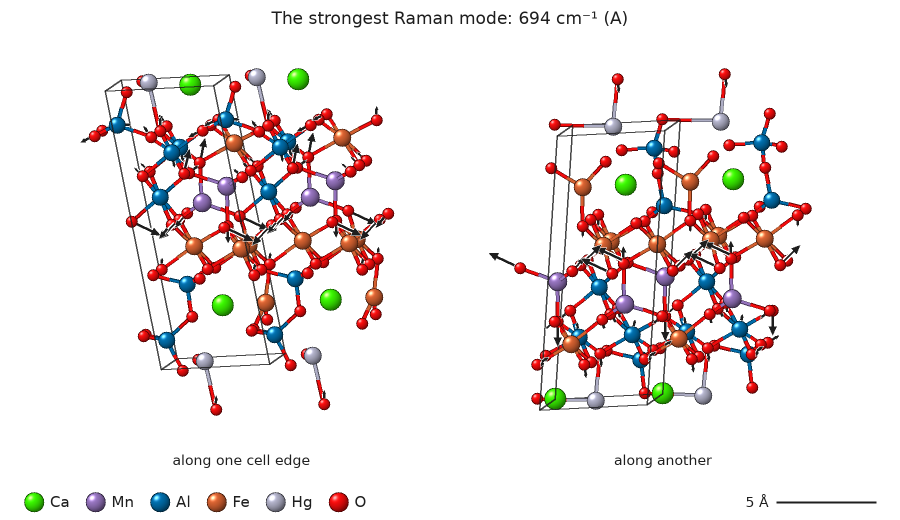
The strongest Raman mode of ordering F1-2 (P1), at 694 cm⁻¹ (A). Its kinetic energy and motion: O 89%. The arrows give the atoms' displacements, much enlarged and seen along two edges of the cell. Those under 15% of the largest are left out.

With each line a Lorentzian of 6 cm⁻¹, an assumed width, the spectrum's peaks are as follows, in % of the tallest.

| cm⁻¹ | Height |
| --- | --- |
| 47 | 5.4 |
| 51 | 4.9 |
| 68 | 9.1 |
| 92 | 3.9 |
| 98 | 8.0 |
| 108 | 9.8 |
| 126 | 3.3 |
| 153 | 13.9 |
| 182 | 3.7 |
| 198 | 3.5 |
| 212 | 3.4 |
| 218 | 3.6 |
| 227 | 2.1 |
| 236 | 1.8 |
| 246 | 1.6 |
| 256 | 3.0 |
| 263 | 2.2 |
| 275 | 5.6 |
| 284 | 3.9 |
| 292 | 3.2 |
| 311 | 4.0 |
| 316 | 3.3 |
| 324 | 2.7 |
| 331 | 2.4 |
| 338 | 4.2 |
| 349 | 3.0 |
| 355 | 2.2 |
| 366 | 3.6 |
| 382 | 6.6 |
| 385 | 6.6 |
| 396 | 4.3 |
| 407 | 7.0 |
| 415 | 7.3 |
| 427 | 4.4 |
| 432 | 3.1 |
| 440 | 2.4 |
| 448 | 2.4 |
| 457 | 1.8 |
| 472 | 2.9 |
| 485 | 1.8 |
| 500 | 2.4 |
| 506 | 2.3 |
| 520 | 5.7 |
| 535 | 9.7 |
| 547 | 1.8 |
| 552 | 1.7 |
| 564 | 2.9 |
| 588 | 13.8 |
| 607 | 37.6 |
| 620 | 8.5 |
| 637 | 26.7 |
| 658 | 4.8 |
| 672 | 6.2 |
| 694 | 100.0 |
| 718 | 4.1 |
| 734 | 15.9 |
| 742 | 7.5 |
| 766 | 3.9 |
| 784 | 4.1 |
| 894 | 4.0 |
| 948 | 1.2 |

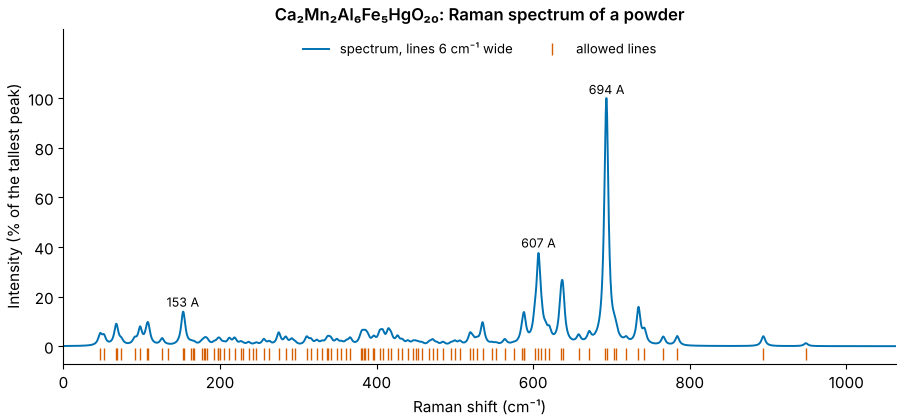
The Stokes Raman spectrum of a powder of ordering F1-2 (P1), for a laser at 532 nm and 300 K, with resonance left out, with an assumed width of 6 cm⁻¹. The ticks mark every real line that symmetry allows.

## Error bars

Strong modes were repeated from a mesh of 4×4×2, which returned:

| cm⁻¹ | Symmetry | Q | At +Q | At −Q |
| --- | --- | --- | --- | --- |
| 693.8 | A | 0.2515 | 4.008510 4.055598 3.988402 -0.029556 0.007324 -0.002642 | 4.080568 4.130726 4.050357 -0.025862 0.008665 -0.002668 |
| 415.0 | A | 0.3040 | 4.030768 4.094722 4.020015 -0.028690 0.008804 -0.005889 | 4.046500 4.078665 4.013657 -0.027233 0.007151 0.000449 |

For the mode at 694 cm⁻¹ (A), the tensor above, which is averaged over the symmetry, has a summed square of 59.14 Å⁴/amu. Times (8πQ/V)², with V = 416.71 Å³, that is 0.0136 for the change in ε∞. The repeat gives 0.01471, which differs by 9%, rounded up. For the mode at 415 cm⁻¹ (A), the tensor above, which is averaged over the symmetry, has a summed square of 1.802 Å⁴/amu. Times (8πQ/V)², with V = 416.71 Å³, that is 0.0006057 for the change in ε∞. The repeat gives 0.0006357, which differs by 5%, rounded up. So the strengths aren't converged with the k-points, and may be off by more than this. The order of the strongest lines isn't certain.

The error bars are numerical, and rounded up. They leave out the functional's own error, which is usually the larger, and all effects of temperature.

```
Our DFT code, HSE06 with spin, ε∞ of a frozen mode: 36 atoms (P1 at rest), 3×3×1 k-points, 500 eV, 3.3 min (median of 210 runs) on one NVIDIA H100 GPU
Our DFT code, HSE06 with spin, ε∞ of a frozen mode, from a finer mesh: 36 atoms (P1 at rest), 4×4×2 k-points, 500 eV, 6.3 min (median of 4 runs) on one NVIDIA H100 GPU
```

## Limits

The polarisability is the static one. Widths are assumed, and overtones and longitudinal lines are left out.

Further known sources of error: the mesh of k-points or wave vectors.
